# Inelastic neutron scattering: PtPb3Cl10, polymorph S5

The nominal charges in PtPb3Cl10 are Pt +4, Pb +2 and Cl -1.

The phonons here are calculated in the learned interatomic potential that was used for the structure search.

A neutron that creates a phonon loses that phonon's energy, so the scattering at each momentum transfer Q maps the spectrum. For one mode of angular frequency ω and eigenvector e, the strength is |Σ b·exp(−Q·U·Q/2)·(Q·e)/√m|²·(n + 1)·ħ/(2ω). Σ runs over the primitive cell's N atoms, b is the natural element's coherent scattering length in pymatgen's table, U the atom's mean square displacement, m its mass and n the mode's occupation. The dynamical matrix is taken at Q with the atoms' positions in its phases, so e already holds the phase factor through which the atoms interfere. S(Q, E) is the sum of the strengths in an energy bin, averaged over the directions of Q, and divided by N and by the bin's width. Modes under 0.1 THz are left out.

## Polymorph S5

The phonons are the learned potential's, from a supercell of 224 atoms. In each of 40 shells of Q, 0.25 1/Å thick, 100 vectors were drawn at random. The table gives S(Q, E) in thousandths of fm² per meV and atom, averaged over ranges of Q in 1/Å. Empty rows are skipped. Below the optical modes the scattering comes from few of the vectors, and is the least sure. Warming fills the low modes, but its thermal factor also weakens every one-phonon line, so the warm spectrum can lie under the cold one at high energies.

| Energy (meV) | 20 K, Q 0 to 2 | 20 K, Q 2 to 4 | 20 K, Q 4 to 6 | 20 K, Q 6 to 8 | 20 K, Q 8 to 10 | 300 K, Q 2 to 10 |
| --- | --- | --- | --- | --- | --- | --- |
| 0.0 to 1.2 | 5.2 | 108.2 | 404.2 | 493.0 | 1226.6 | 1756.7 |
| 1.2 to 2.4 | 12.1 | 213.2 | 571.2 | 1080.2 | 1382.4 | 2127.9 |
| 2.4 to 3.6 | 15.1 | 210.0 | 522.3 | 923.7 | 1346.0 | 1539.7 |
| 3.6 to 4.7 | 17.3 | 217.0 | 520.3 | 911.7 | 1353.6 | 1254.9 |
| 4.7 to 5.9 | 14.5 | 159.8 | 397.7 | 676.4 | 1014.8 | 789.2 |
| 5.9 to 7.1 | 13.6 | 146.9 | 360.6 | 632.9 | 924.3 | 628.8 |
| 7.1 to 8.3 | 16.9 | 168.2 | 437.1 | 713.7 | 1060.9 | 634.4 |
| 8.3 to 9.5 | 12.2 | 101.5 | 248.0 | 436.5 | 663.7 | 347.0 |
| 9.5 to 10.7 | 7.8 | 71.9 | 184.7 | 312.7 | 459.8 | 224.7 |
| 10.7 to 11.8 | 9.1 | 70.0 | 167.9 | 289.2 | 393.9 | 172.0 |
| 11.8 to 13.0 | 8.6 | 65.1 | 170.8 | 294.5 | 412.4 | 171.4 |
| 13.0 to 14.2 | 7.6 | 58.4 | 144.2 | 265.8 | 343.5 | 140.2 |
| 14.2 to 15.4 | 9.5 | 66.5 | 168.3 | 270.2 | 373.5 | 143.2 |
| 15.4 to 16.6 | 3.9 | 28.9 | 69.4 | 122.4 | 206.1 | 64.3 |
| 16.6 to 17.8 | 12.6 | 88.5 | 207.8 | 363.4 | 502.8 | 170.4 |
| 17.8 to 19.0 | 17.1 | 110.4 | 271.4 | 490.6 | 697.8 | 215.3 |
| 19.0 to 20.1 | 17.5 | 109.1 | 275.0 | 466.4 | 678.5 | 201.1 |
| 20.1 to 21.3 | 11.6 | 76.4 | 188.4 | 311.7 | 435.9 | 137.4 |
| 21.3 to 22.5 | 17.2 | 105.4 | 266.7 | 472.2 | 684.5 | 198.2 |
| 22.5 to 23.7 | 14.9 | 91.6 | 221.7 | 404.1 | 584.1 | 162.8 |
| 23.7 to 24.9 | 8.8 | 51.8 | 128.1 | 231.1 | 325.0 | 91.0 |
| 24.9 to 26.1 | 4.4 | 24.5 | 65.2 | 110.5 | 150.5 | 44.4 |
| 26.1 to 27.2 | 5.2 | 28.8 | 79.7 | 127.4 | 179.1 | 50.8 |
| 27.2 to 28.4 | 2.7 | 13.3 | 35.0 | 58.5 | 90.7 | 23.0 |
| 28.4 to 29.6 | 2.1 | 10.6 | 27.0 | 48.7 | 68.2 | 16.9 |
| 29.6 to 30.8 | 5.0 | 23.1 | 62.5 | 105.1 | 162.8 | 36.2 |
| 30.8 to 32.0 | 0.8 | 4.6 | 12.7 | 22.6 | 24.0 | 7.3 |
| 39.1 to 40.3 | 1.4 | 12.9 | 31.4 | 58.0 | 80.3 | 23.3 |
| 40.3 to 41.5 | 2.8 | 30.8 | 73.3 | 134.3 | 200.6 | 46.4 |
| 41.5 to 42.7 | 8.4 | 37.8 | 118.0 | 200.1 | 279.6 | 70.1 |
| 42.7 to 43.8 | 4.3 | 22.0 | 49.9 | 97.3 | 133.6 | 31.6 |
| 43.8 to 45.0 | 2.9 | 12.9 | 33.6 | 65.2 | 85.1 | 20.9 |
| 45.0 to 46.2 | 0.8 | 2.9 | 9.7 | 16.4 | 24.1 | 6.0 |

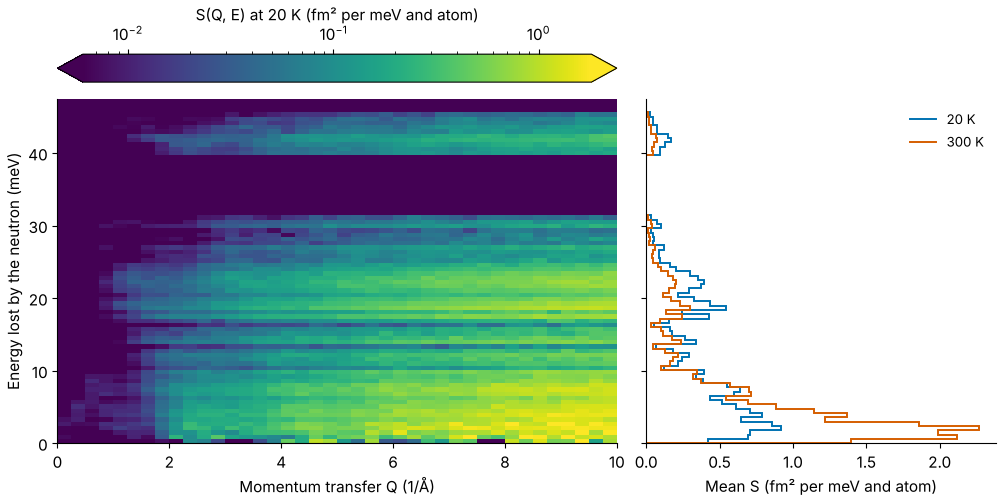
The coherent one-phonon scattering by a powder of S5 at 20 K (left, on a logarithmic scale), and its mean over Q from 2 to 10 1/Å at two temperatures (right). The speckle comes from sampling 100 vectors in each shell of Q.

These are the peaks of the mean spectrum at 20 K. A peak is a bin, 0.59 meV wide, that stands over three combined standard errors above the dip between it and any higher one. The search starts after the first bin that lies wholly above 0.1 THz, and at most the ten highest are listed. The spectrum is highest at 2.1 meV, with S = 0.9170 ±0.0317, but that bin doesn't pass this test, so the table omits it.

| Energy (meV) | THz | S (fm² per meV and atom) | Standard error of S over ten batches of directions |
| --- | --- | --- | --- |
| 3.9 | 0.93 | 0.7912 | ±0.0154 |
| 7.4 | 1.79 | 0.6374 | ±0.0106 |
| 9.8 | 2.36 | 0.3943 | ±0.0106 |
| 12.1 | 2.94 | 0.2886 | ±0.0111 |
| 13.9 | 3.37 | 0.3413 | ±0.0062 |
| 17.5 | 4.23 | 0.4268 | ±0.0067 |
| 18.7 | 4.51 | 0.5443 | ±0.0098 |
| 22.2 | 5.37 | 0.3940 | ±0.0032 |
| 27.0 | 6.52 | 0.1198 | ±0.0037 |
| 41.8 | 10.10 | 0.1665 | ±0.0031 |

## Limits

As a test, six supercells were drawn from the harmonic phonons' own distribution of displacements, with zero-point motion. This is the rms force that the harmonic constants miss in them, as a share of the whole, at the first of 100, 300 and 600 K where it passes 40%. A large share need not shift an element's mean frequency much.

| T (K) | All atoms of S5 | Cl | Pt | Pb |
| --- | --- | --- | --- | --- |
| 300 | 33% | 35% | 20% | 46% |
| 600 | 48% | 47% | 28% | 63% |

The bars cover the sampling alone. Incoherent scattering, absorption, scattering by several phonons and the modes' widths are left out, as is which Q and E an instrument can reach. With the force constants interpolated between the supercell's own wave vectors, S5 has imaginary modes down to 0.12i THz, which are left out of any sum that meets them. At q = (0, 0, 1/2) in the conventional cell's reciprocal axes, interpolation gives 0.12i THz, and a supercell that holds that wave vector gives 0.30 THz. So that mode is an artefact of the interpolation. In S5 48% of the rms force at 600 K isn't harmonic, so its values at that temperature and above are rough. For Pb in S5 46% of the rms force isn't harmonic at 300 K, so that element's motion is rough from there. No separate long-range electric term is added to the phonons, so the splitting of longitudinal from transverse optical modes is missing at Γ and rough near it.
